# Thermal conductivity of the lattice: LuTa3SeBr22, polymorph S2

The DFT runs are in VASP (r²SCAN+rVV10).

The nominal charges in LuTa3SeBr22 are Lu +3, Ta +5, Se +4 and Br -1.

The phonons here are calculated in the learned interatomic potential that was used for the structure search.

Phonons carry heat in two ways. Each mode travels as a particle until it is scattered, which gives κ = Σ c·v·v·τ/V from its heat capacity c, group velocity v and lifetime τ. Where branches lie closer together than their widths, heat also passes between them like a wave. That second part, the coherence, comes from the terms of the Green–Kubo formula that join two different branches at one wave vector, each weighted by a Lorentzian of their difference in frequency with the sum of their widths. It is negligible in simple crystals, but its share grows with temperature, and it can dominate in large or soft cells. Both need the modes' widths, and so the cubic part of the energy.

## Polymorph S2

The structure (27 atoms in the primitive cell) is at rest in the potential, and its harmonic constants come from a supercell of 1431 atoms.

### How anharmonic it is

Six supercells were drawn at each temperature from the harmonic phonons' own distribution of displacements, with zero-point motion and without modes under 0.3 THz. The measure is the rms of the force that the harmonic constants miss, over the rms of the whole force. The test's supercell is smaller than the phonons', and has harmonic constants of its own. Perturbation theory is taken here to be rough where that passes 0.4.

| T (K) | All atoms | Se | Br | Lu | Ta |
| --- | --- | --- | --- | --- | --- |
| 100 | 0.158 | 0.136 | 0.161 | 0.178 | 0.153 |
| 300 | 0.271 | 0.236 | 0.278 | 0.285 | 0.260 |
| 600 | 0.397 | 0.316 | 0.428 | 0.385 | 0.331 |

### Third-order force constants

Each atom of the primitive cell was moved by ±0.03 Å along each axis, together with each atom within 6.81 Å of it, in a supercell of 189 atoms. That took 44,604 supercells. From the force F on a third atom, Φ = −[F(+,+) − F(+,−) − F(−,+) + F(−,−)]/(4h²), where h is the step. The constants were kept for the 26,979 ordered sets of three atoms, the first in the primitive cell, that all lie within that range of one another. They should not depend on the order of the three, and averaging over the orders changed them by 0.53%. They should also sum to zero over any one atom, since moving the whole crystal costs nothing. The cut-off breaks that rule slightly, and restoring it changed them by 1.03%.

### Widths

A mode decays into two others, or merges with one, at a rate given by the golden rule, and its width is that rate over 2π. The sum runs over a mesh of 216 wave vectors, of which 109 are distinct, with tetrahedra for the conservation of energy. Natural isotopes add a width that doesn't depend on temperature. Widths here are full widths in THz, and a lifetime is τ = 1/(2π × width). These are the optical modes at Γ. The rule fails for a mode that is wider than its frequency, and overstates the isotopes' width in a flat branch. No separate long-range electric term is added to the phonons, so the splitting of longitudinal from transverse optical modes is missing at Γ and rough near it.

| Mode | THz | Width at 100 K | 300 K | 600 K | From isotopes | Lifetime at 300 K (ps) |
| --- | --- | --- | --- | --- | --- | --- |
| 4 | 0.53 | 0.0068 | 0.0210 | 0.0421 | 0.0000 | 7.58 |
| 5 | 0.57 | 0.0057 | 0.0178 | 0.0357 | 0.0000 | 8.95 |
| 6 | 0.62 | 0.0075 | 0.0235 | 0.0473 | 0.0000 | 6.76 |
| 7 | 0.66 | 0.0053 | 0.0165 | 0.0332 | 0.0000 | 9.63 |
| 8 | 0.90 | 0.0110 | 0.0342 | 0.0686 | 0.0000 | 4.66 |
| 9 | 0.91 | 0.0104 | 0.0325 | 0.0654 | 0.0000 | 4.88 |
| 10 | 1.09 | 0.0130 | 0.0409 | 0.0822 | 0.0001 | 3.89 |
| 11 | 1.15 | 0.0145 | 0.0464 | 0.0935 | 0.0001 | 3.42 |
| 12 | 1.29 | 0.0159 | 0.0491 | 0.0985 | 0.0005 | 3.21 |
| 13 | 1.31 | 0.0163 | 0.0508 | 0.1020 | 0.0002 | 3.12 |
| 14 | 1.37 | 0.0134 | 0.0428 | 0.0861 | 0.0002 | 3.70 |
| 15 | 1.42 | 0.0142 | 0.0446 | 0.0896 | 0.0003 | 3.55 |
| 16 | 1.48 | 0.0244 | 0.0775 | 0.1558 | 0.0004 | 2.04 |
| 17 | 1.52 | 0.0242 | 0.0756 | 0.1518 | 0.0006 | 2.09 |
| 18 | 1.57 | 0.0215 | 0.0679 | 0.1366 | 0.0006 | 2.32 |
| 19 | 1.60 | 0.0228 | 0.0709 | 0.1423 | 0.0014 | 2.20 |
| 20 | 1.65 | 0.0262 | 0.0813 | 0.1631 | 0.0004 | 1.95 |
| 21 | 1.71 | 0.0253 | 0.0793 | 0.1592 | 0.0002 | 2.00 |
| 22 | 1.80 | 0.0186 | 0.0603 | 0.1215 | 0.0003 | 2.63 |
| 23 | 1.91 | 0.0186 | 0.0577 | 0.1159 | 0.0007 | 2.72 |
| 24 | 2.05 | 0.0203 | 0.0631 | 0.1266 | 0.0010 | 2.48 |
| 25 | 2.08 | 0.0236 | 0.0722 | 0.1448 | 0.0014 | 2.16 |
| 26 | 2.18 | 0.0235 | 0.0727 | 0.1460 | 0.0007 | 2.17 |
| 27 | 2.22 | 0.0200 | 0.0624 | 0.1253 | 0.0001 | 2.55 |
| 28 | 2.27 | 0.0329 | 0.1079 | 0.2178 | 0.0009 | 1.46 |
| 29 | 2.33 | 0.0272 | 0.0850 | 0.1707 | 0.0010 | 1.85 |
| 30 | 2.40 | 0.0300 | 0.0910 | 0.1822 | 0.0002 | 1.75 |
| 31 | 2.47 | 0.0228 | 0.0720 | 0.1447 | 0.0015 | 2.17 |
| 32 | 2.51 | 0.0247 | 0.0757 | 0.1519 | 0.0011 | 2.07 |
| 33 | 2.64 | 0.0219 | 0.0723 | 0.1461 | 0.0017 | 2.15 |
| 34 | 2.64 | 0.0186 | 0.0578 | 0.1162 | 0.0021 | 2.66 |
| 35 | 2.67 | 0.0256 | 0.0785 | 0.1575 | 0.0010 | 2.00 |
| 36 | 2.71 | 0.0239 | 0.0734 | 0.1471 | 0.0022 | 2.11 |
| 37 | 2.82 | 0.0238 | 0.0728 | 0.1460 | 0.0001 | 2.18 |
| 38 | 2.84 | 0.0194 | 0.0597 | 0.1198 | 0.0000 | 2.66 |
| 39 | 3.07 | 0.0376 | 0.1122 | 0.2243 | 0.0006 | 1.41 |
| 40 | 3.13 | 0.0250 | 0.0767 | 0.1538 | 0.0020 | 2.02 |
| 41 | 3.22 | 0.0246 | 0.0738 | 0.1477 | 0.0004 | 2.15 |
| 42 | 3.26 | 0.0158 | 0.0477 | 0.0955 | 0.0018 | 3.22 |
| 43 | 3.29 | 0.0173 | 0.0578 | 0.1172 | 0.0032 | 2.61 |
| 44 | 3.33 | 0.0219 | 0.0683 | 0.1372 | 0.0026 | 2.25 |
| 45 | 3.38 | 0.0241 | 0.0795 | 0.1608 | 0.0034 | 1.92 |
| 46 | 3.42 | 0.0236 | 0.0716 | 0.1435 | 0.0025 | 2.15 |
| 47 | 3.44 | 0.0206 | 0.0614 | 0.1228 | 0.0027 | 2.48 |
| 48 | 3.46 | 0.0281 | 0.0837 | 0.1673 | 0.0043 | 1.81 |
| 49 | 3.51 | 0.0178 | 0.0528 | 0.1055 | 0.0000 | 3.01 |
| 50 | 3.59 | 0.0338 | 0.1064 | 0.2140 | 0.0014 | 1.48 |
| 51 | 3.78 | 0.0549 | 0.1605 | 0.3202 | 0.0000 | 0.992 |
| 52 | 3.86 | 0.0206 | 0.0661 | 0.1334 | 0.0091 | 2.12 |
| 53 | 3.87 | 0.0163 | 0.0520 | 0.1047 | 0.0158 | 2.35 |
| 54 | 3.97 | 0.0301 | 0.0985 | 0.1994 | 0.0029 | 1.57 |
| 55 | 4.13 | 0.0344 | 0.1077 | 0.2166 | 0.0084 | 1.37 |
| 56 | 4.42 | 0.0266 | 0.0887 | 0.1795 | 0.0191 | 1.48 |
| 57 | 4.57 | 0.0316 | 0.0940 | 0.1881 | 0.0029 | 1.64 |
| 58 | 4.62 | 0.0720 | 0.2070 | 0.4126 | 0.0472 | 0.626 |
| 59 | 4.72 | 0.0385 | 0.1125 | 0.2245 | 0.0006 | 1.41 |
| 60 | 4.84 | 0.0356 | 0.1063 | 0.2127 | 0.0539 | 0.994 |
| 61 | 5.01 | 0.0267 | 0.0793 | 0.1587 | 0.0009 | 1.98 |
| 62 | 5.03 | 0.0217 | 0.0643 | 0.1285 | 0.0109 | 2.12 |
| 63 | 5.04 | 0.0386 | 0.1094 | 0.2176 | 0.0210 | 1.22 |
| 64 | 5.20 | 0.0290 | 0.0822 | 0.1635 | 0.0049 | 1.83 |
| 65 | 5.48 | 0.0551 | 0.1523 | 0.3021 | 0.0027 | 1.03 |
| 66 | 5.63 | 0.0502 | 0.1390 | 0.2757 | 0.0023 | 1.13 |
| 67 | 6.42 | 0.0704 | 0.1874 | 0.3700 | 0.0000 | 0.849 |
| 68 | 6.54 | 0.0228 | 0.0635 | 0.1261 | 0.0181 | 1.95 |
| 69 | 6.68 | 0.0624 | 0.1640 | 0.3235 | 0.0447 | 0.762 |
| 70 | 6.73 | 0.0400 | 0.1060 | 0.2093 | 0.0228 | 1.24 |
| 71 | 7.10 | 0.0128 | 0.0341 | 0.0673 | 0.0074 | 3.84 |
| 72 | 7.14 | 0.0108 | 0.0296 | 0.0586 | 0.0010 | 5.20 |
| 73 | 7.25 | 0.0374 | 0.0968 | 0.1905 | 0.0083 | 1.51 |
| 74 | 7.46 | 0.0150 | 0.0394 | 0.0776 | 0.0148 | 2.94 |
| 75 | 7.48 | 0.0350 | 0.0886 | 0.1740 | 0.0185 | 1.49 |
| 76 | 7.55 | 0.0115 | 0.0307 | 0.0607 | 0.0111 | 3.80 |
| 77 | 7.61 | 0.0057 | 0.0155 | 0.0307 | 0.0137 | 5.46 |
| 78 | 7.76 | 0.0109 | 0.0280 | 0.0552 | 0.0078 | 4.44 |
| 79 | 7.98 | 0.0131 | 0.0333 | 0.0653 | 0.0125 | 3.48 |
| 80 | 8.02 | 0.0054 | 0.0138 | 0.0270 | 0.0091 | 6.96 |
| 81 | 8.09 | 0.0120 | 0.0306 | 0.0602 | 0.0046 | 4.52 |

Over the whole mesh at 300 K, with the branches numbered by frequency and the means weighted by heat capacity:

| Branch | Mean THz | Heat capacity (kJ/(m³ K)) | Mean speed (km/s) | Mean width (THz) | Particle conductivity (mW/(m K)) |
| --- | --- | --- | --- | --- | --- |
| 1 | 0.57 | 16.7 | 0.977 | 0.0293 | 62.8 |
| 2 | 0.65 | 16.7 | 0.830 | 0.0281 | 50.2 |
| 3 | 0.72 | 16.7 | 0.728 | 0.0263 | 34.2 |
| 4 | 0.78 | 16.8 | 0.668 | 0.0248 | 24.8 |
| 5 | 0.85 | 16.8 | 0.620 | 0.0282 | 24.6 |
| 6 | 0.91 | 16.8 | 0.443 | 0.0286 | 8.9 |
| 7 | 0.95 | 16.8 | 0.451 | 0.0305 | 9.3 |
| 8 | 1.01 | 16.8 | 0.334 | 0.0326 | 4.5 |
| 9 | 1.05 | 16.8 | 0.292 | 0.0334 | 3.0 |
| 10 | 1.10 | 16.8 | 0.299 | 0.0358 | 3.0 |
| 11 | 1.17 | 16.8 | 0.208 | 0.0406 | 1.1 |
| 12 | 1.24 | 16.8 | 0.196 | 0.0419 | 1.0 |
| 13 | 1.29 | 16.8 | 0.161 | 0.0433 | 0.7 |
| 14 | 1.35 | 16.7 | 0.173 | 0.0478 | 0.7 |
| 15 | 1.41 | 16.7 | 0.142 | 0.0593 | 0.4 |
| 16 | 1.46 | 16.7 | 0.167 | 0.0586 | 0.5 |
| 17 | 1.53 | 16.7 | 0.168 | 0.0641 | 0.6 |
| 18 | 1.59 | 16.7 | 0.164 | 0.0709 | 0.4 |
| 19 | 1.63 | 16.7 | 0.116 | 0.0797 | 0.2 |
| 20 | 1.68 | 16.7 | 0.117 | 0.0788 | 0.2 |
| 21 | 1.74 | 16.7 | 0.109 | 0.0812 | 0.2 |
| 22 | 1.86 | 16.7 | 0.209 | 0.0576 | 0.9 |
| 23 | 1.93 | 16.7 | 0.187 | 0.0604 | 0.7 |
| 24 | 2.04 | 16.7 | 0.148 | 0.0645 | 0.4 |
| 25 | 2.08 | 16.7 | 0.095 | 0.0787 | 0.1 |
| 26 | 2.16 | 16.6 | 0.145 | 0.0745 | 0.3 |
| 27 | 2.23 | 16.6 | 0.129 | 0.0709 | 0.3 |
| 28 | 2.28 | 16.6 | 0.078 | 0.0828 | 0.1 |
| 29 | 2.32 | 16.6 | 0.080 | 0.0816 | 0.1 |
| 30 | 2.37 | 16.6 | 0.097 | 0.0935 | 0.1 |
| 31 | 2.43 | 16.6 | 0.149 | 0.0797 | 0.3 |
| 32 | 2.49 | 16.6 | 0.099 | 0.0730 | 0.2 |
| 33 | 2.55 | 16.6 | 0.180 | 0.0762 | 0.4 |
| 34 | 2.61 | 16.6 | 0.183 | 0.0801 | 0.5 |
| 35 | 2.65 | 16.6 | 0.097 | 0.0783 | 0.1 |
| 36 | 2.71 | 16.6 | 0.112 | 0.0861 | 0.2 |
| 37 | 2.76 | 16.5 | 0.122 | 0.0871 | 0.2 |
| 38 | 2.90 | 16.5 | 0.142 | 0.0456 | 0.5 |
| 39 | 3.02 | 16.5 | 0.154 | 0.1347 | 0.2 |
| 40 | 3.10 | 16.5 | 0.132 | 0.0737 | 0.2 |
| 41 | 3.19 | 16.5 | 0.075 | 0.0703 | 0.1 |
| 42 | 3.24 | 16.4 | 0.118 | 0.0581 | 0.2 |
| 43 | 3.28 | 16.4 | 0.098 | 0.0587 | 0.2 |
| 44 | 3.31 | 16.4 | 0.071 | 0.0692 | 0.1 |
| 45 | 3.36 | 16.4 | 0.082 | 0.0818 | 0.1 |
| 46 | 3.39 | 16.4 | 0.102 | 0.0669 | 0.2 |
| 47 | 3.43 | 16.4 | 0.074 | 0.0555 | 0.1 |
| 48 | 3.46 | 16.4 | 0.059 | 0.0744 | 0.0 |
| 49 | 3.48 | 16.4 | 0.068 | 0.0805 | 0.1 |
| 50 | 3.63 | 16.4 | 0.132 | 0.1360 | 0.2 |
| 51 | 3.70 | 16.3 | 0.164 | 0.1091 | 0.3 |
| 52 | 3.85 | 16.3 | 0.062 | 0.0802 | 0.1 |
| 53 | 3.89 | 16.3 | 0.120 | 0.0927 | 0.3 |
| 54 | 4.05 | 16.2 | 0.304 | 0.1016 | 1.1 |
| 55 | 4.18 | 16.2 | 0.125 | 0.1321 | 0.1 |
| 56 | 4.44 | 16.1 | 0.122 | 0.1067 | 0.2 |
| 57 | 4.50 | 16.1 | 0.211 | 0.1134 | 0.6 |
| 58 | 4.58 | 16.1 | 0.232 | 0.1591 | 0.5 |
| 59 | 4.64 | 16.1 | 0.116 | 0.2166 | 0.2 |
| 60 | 4.79 | 16.0 | 0.146 | 0.0940 | 0.4 |
| 61 | 4.87 | 16.0 | 0.198 | 0.1205 | 0.7 |
| 62 | 5.06 | 15.9 | 0.117 | 0.1270 | 0.1 |
| 63 | 5.11 | 15.9 | 0.162 | 0.0865 | 0.4 |
| 64 | 5.19 | 15.9 | 0.151 | 0.1030 | 0.2 |
| 65 | 5.41 | 15.8 | 0.250 | 0.1523 | 0.5 |
| 66 | 5.59 | 15.7 | 0.217 | 0.0885 | 0.6 |
| 67 | 6.57 | 15.3 | 0.186 | 0.0985 | 0.4 |
| 68 | 6.65 | 15.3 | 0.176 | 0.1459 | 0.4 |
| 69 | 6.71 | 15.3 | 0.199 | 0.1671 | 0.4 |
| 70 | 6.83 | 15.2 | 0.462 | 0.1689 | 1.7 |
| 71 | 7.18 | 15.1 | 0.329 | 0.0679 | 2.3 |
| 72 | 7.33 | 15.0 | 0.323 | 0.0580 | 1.9 |
| 73 | 7.43 | 15.0 | 0.371 | 0.0700 | 2.4 |
| 74 | 7.52 | 14.9 | 0.326 | 0.0608 | 1.9 |
| 75 | 7.60 | 14.9 | 0.235 | 0.0387 | 1.4 |
| 76 | 7.67 | 14.9 | 0.275 | 0.0405 | 1.8 |
| 77 | 7.75 | 14.8 | 0.326 | 0.0448 | 2.9 |
| 78 | 7.88 | 14.8 | 0.372 | 0.0561 | 3.5 |
| 79 | 7.95 | 14.7 | 0.210 | 0.0436 | 1.1 |
| 80 | 8.04 | 14.7 | 0.454 | 0.0525 | 3.8 |
| 81 | 8.25 | 14.6 | 0.621 | 0.0507 | 9.4 |

The heat capacity comes to 1.31 MJ/(m³ K), and the last column to 0.279 W/(m K). The mean mode moves at 0.23 km/s and has a width of 0.077 THz, against a mean spacing between branches of 8.47/81 = 0.10 THz. Weighted by the particle conductivity, the median speed is 1.09 km/s, the median lifetime 7.1 ps and the median mean free path 7.9 nm.

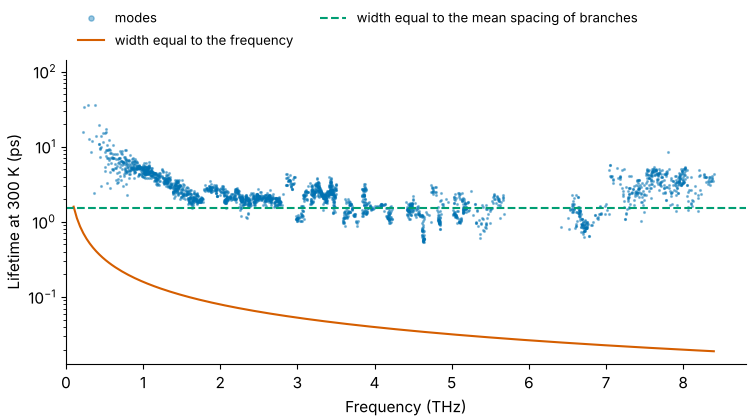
The lifetimes at 300 K of 2,500 modes of S2, picked at random from the mesh's distinct wave vectors. Modes below the dashed line overlap their neighbours, as do some above it where branches crowd. Below the solid line a mode would hardly oscillate, and none of those drawn lies there.

### The conductivity

Conductivities are in W/(m K). x, y and z are the Cartesian axes in which the conventional cell's unit vectors are a = (1.000, 0.000, 0.000), b = (0.446, 0.895, 0.000), c = (0.005, −0.001, 1.000).

| T (K) | xx | yy | zz | yz | xz | xy | Mean as particles | Mean between branches | Mean in total | Width ÷ frequency, capped at 100%, mean by heat capacity |
| --- | --- | --- | --- | --- | --- | --- | --- | --- | --- | --- |
| 50 | 1.880 | 1.490 | 1.370 | 0.108 | −0.103 | −0.141 | 1.562 | 0.018 | 1.580 | 0.5% |
| 100 | 0.979 | 0.765 | 0.698 | 0.056 | −0.048 | −0.067 | 0.772 | 0.042 | 0.814 | 0.9% |
| 150 | 0.710 | 0.554 | 0.507 | 0.041 | −0.032 | −0.045 | 0.531 | 0.059 | 0.590 | 1.4% |
| 200 | 0.573 | 0.449 | 0.416 | 0.034 | −0.024 | −0.035 | 0.408 | 0.071 | 0.479 | 1.8% |
| 300 | 0.432 | 0.340 | 0.328 | 0.026 | −0.017 | −0.023 | 0.279 | 0.087 | 0.367 | 2.6% |
| 400 | 0.361 | 0.285 | 0.287 | 0.022 | −0.013 | −0.017 | 0.212 | 0.099 | 0.311 | 3.5% |
| 500 | 0.320 | 0.253 | 0.263 | 0.019 | −0.011 | −0.013 | 0.171 | 0.107 | 0.278 | 4.4% |
| 600 | 0.293 | 0.232 | 0.249 | 0.018 | −0.009 | −0.010 | 0.143 | 0.114 | 0.258 | 5.2% |
| 750 | 0.267 | 0.212 | 0.235 | 0.016 | −0.008 | −0.006 | 0.115 | 0.123 | 0.238 | 6.5% |
| 900 | 0.252 | 0.201 | 0.228 | 0.014 | −0.007 | −0.004 | 0.096 | 0.131 | 0.227 | 7.8% |

At 300 K the principal values are 0.307, 0.351 and 0.442, and the terms between branches give 24% of the mean. From 300 to 600 K the mean goes as T to the power −0.51, where particles with a classical heat capacity would give −1. The value at 50 K hangs on few modes, and is the least sure.

With the heat capacity C, the mean conductivity gives the diffusivity κ/C, which sets how fast a change of temperature spreads, and the effusivity √(κC), which sets how much heat a surface takes up.

| T (K) | κ (W/(m K)) | C (MJ/(m³ K)) | Diffusivity (mm²/s) | Effusivity (W √s/(m² K)) |
| --- | --- | --- | --- | --- |
| 100 | 0.814 | 1.04 | 0.782 | 920 |
| 300 | 0.367 | 1.31 | 0.279 | 690 |
| 600 | 0.258 | 1.35 | 0.191 | 590 |

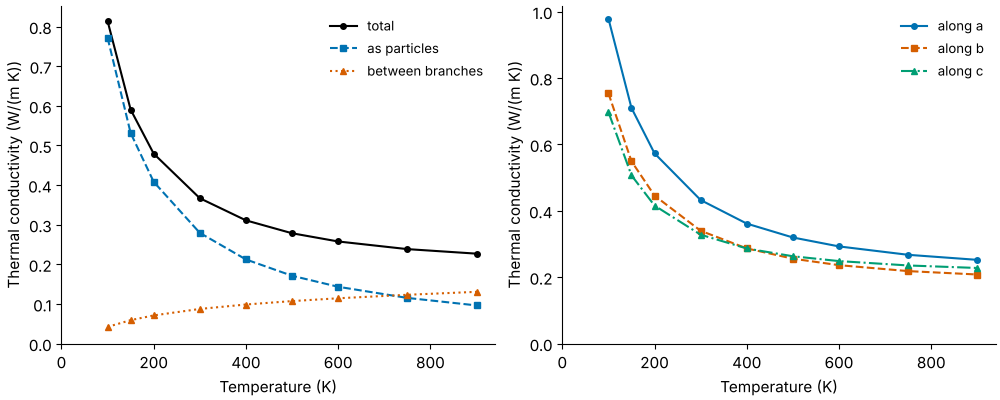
The lattice's thermal conductivity of S2, from the first run (on a mesh, with Lorentzian lines), as the mean over directions with its two parts (left), and in total along the conventional cell's axes (right).

### Which phonons carry it

| Frequency (THz) | Particle conductivity at 300 K (mW/(m K)) |
| --- | --- |
| 0.00 to 0.42 | 82.3 |
| 0.42 to 0.85 | 116.5 |
| 0.85 to 1.27 | 28.6 |
| 1.27 to 1.70 | 3.6 |
| 1.70 to 2.12 | 2.3 |
| 2.12 to 2.54 | 1.5 |
| 2.54 to 2.97 | 1.7 |
| 2.97 to 3.39 | 1.2 |
| 3.39 to 3.82 | 0.7 |
| 3.82 to 4.24 | 1.5 |
| 4.24 to 4.66 | 1.3 |
| 4.66 to 5.09 | 1.5 |
| 5.09 to 5.51 | 0.9 |
| 5.51 to 5.94 | 0.6 |
| 5.94 to 6.36 | 0.0 |
| 6.36 to 6.78 | 1.4 |
| 6.78 to 7.21 | 3.7 |
| 7.21 to 7.63 | 7.8 |
| 7.63 to 8.06 | 11.0 |
| 8.06 to 8.48 | 11.3 |

| Mean free path up to (nm) | Share of the particle conductivity |
| --- | --- |
| 0.24 | 0.8% |
| 0.48 | 3.1% |
| 0.96 | 7.9% |
| 1.9 | 15.6% |
| 3.9 | 28.0% |
| 7.7 | 48.6% |
| 15 | 68.0% |
| 31 | 78.8% |
| 62 | 97.4% |

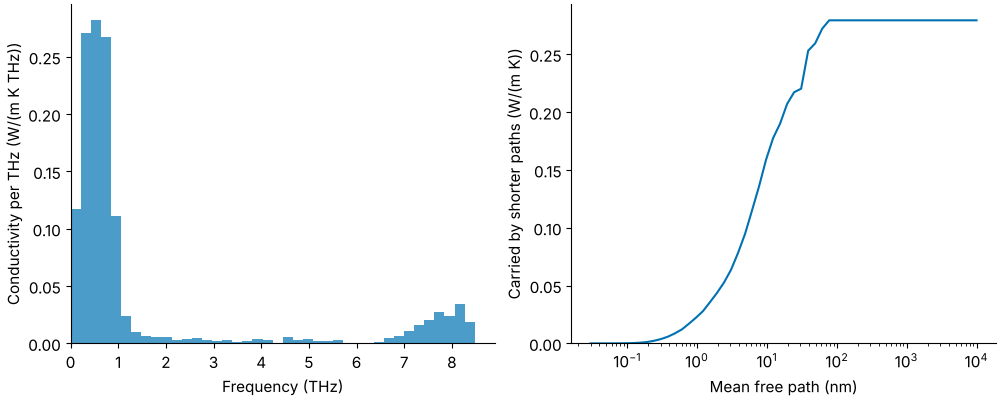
Which phonons of S2 carry the particle part of the conductivity at 300 K, by frequency (left) and accumulated over mean free path (right). Half of it comes from under 0.6 THz, and half from paths shorter than 7.9 nm.

Walls a distance L apart add a rate of about v/L to each mode. This is the mean conductivity with them, taking the terms between branches as unchanged, beside that of an isotopically pure crystal.

| T (K) | Large crystal | L = 10 nm | L = 30 nm | L = 100 nm | L = 1,000 nm | No isotopes |
| --- | --- | --- | --- | --- | --- | --- |
| 100 | 0.814 | 0.281 | 0.433 | 0.602 | 0.778 | 0.832 |
| 300 | 0.367 | 0.239 | 0.293 | 0.334 | 0.363 | 0.374 |
| 600 | 0.258 | 0.211 | 0.234 | 0.248 | 0.257 | 0.260 |

### Convergence

At 300 K, as means over directions in W/(m K):

| Run | Wave vectors | Range of the constants (Å) | As particles | Between branches | Total |
| --- | --- | --- | --- | --- | --- |
| Main | 216 | 6.81 | 0.279 | 0.087 | 0.367 |
| Coarser mesh | 84 | 6.81 | 0.256 | 0.089 | 0.345 |
| Coarser mesh and shorter range | 84 | 5.60 | 0.264 | 0.089 | 0.353 |

The bar below also uses the test against r²SCAN+rVV10 that was made for the thermal expansion, in which the potential's harmonic forces were 0.98 times DFT's, and its anharmonic ones 0.99 times.

The runs' differences give an error bar on the mean at 300 K. Where the finer mesh gives more, what a mesh misses is taken to go as its spacing. The particle part goes as the harmonic constants to the power 3.5, over the square of the cubic ones, and the coherence roughly as the root of the harmonic ones. Scaling each set to match DFT's forces gives the last two rows.

| Source | Arithmetic | Change (W/(m K)) |
| --- | --- | --- |
| Mesh, carried on to an endless one | (0.367 − 0.345)/(∛(216/84) − 1) | 0.059 |
| Range of the constants | 0.353 − 0.345 | 0.008 |
| The potential against DFT, in the particle part | 0.279 × (0.99²/0.98^3.5 − 1) | 0.014 |
| The potential against DFT, in the coherence | 0.087 × (1/√0.98 − 1) | 0.001 |

The root of the sum of their squares is 0.061 W/(m K).

A finite mesh misses the longest sound waves, and relaxation times treat collisions that keep the crystal momentum as if they resisted the flow. Both tend to make the value too low, and leaving out four-phonon scattering and defects makes it too high.

## The polymorph's values

At 300 K the mean is 0.37 ± 0.06 W/(m K). That bar is the mean's alone, and covers the mesh and the range of the third-order constants, and the potential's difference from DFT. It doesn't cover the harmonic supercell's size, four-phonon scattering, the shift of frequencies with temperature or defects, which may matter more.

At 300 K S2 conducts 0.432, 0.340 and 0.328 W/(m K) along its conventional axes a, b and c. Half of its particle part comes from mean free paths under 7.9 nm, and grains of 30 nm would bring the mean down to 0.293 W/(m K).

The formula for the coherence counts beating within one layer, chain or molecular unit as flow, even where no force joins that unit to the next. So it can overstate the conductivity across weak bonds, and with it the mean, which the bar doesn't cover. With the force constants interpolated between the supercell's own wave vectors, S2 has imaginary modes down to 0.14i THz, which are left out of any sum that meets them. At q = (−1/26, 3/26, −3/26) in the conventional cell's reciprocal axes, interpolation gives 0.14i THz, and a supercell that holds that wave vector gives 0.24 THz. So that mode is an artefact of the interpolation. For Br in S2 43% of the rms force isn't harmonic at 600 K, so that element's motion is rough from there. No separate long-range electric term is added to the phonons, so the splitting of longitudinal from transverse optical modes is missing at Γ and rough near it. The values are for a perfect crystal, and assume that the phase survives at each temperature.


